# Adsorption of small molecules: LiSn2Pd2Cl9, polymorph S1

The nominal charges in LiSn2Pd2Cl9 are Li +1, Sn +2, Pd +2 and Cl -1.

## Set-up

The slabs are cut from polymorph S1, as DFT relaxed it. Its indices are those of the surface energies.

The adsorption energy is E = E_both − E_slab − E_molecule, which is negative where the molecule binds. It bears on how the crystal takes to air, and on its use as a sensor or a catalyst.

The face is (101), on its best cut. It is the upper side of the (101) slab, whose other side differs and isn't searched. It is in a slab of 42 atoms whose surface cell is 6.61 by 9.85 Å at 90.2°, with one molecule in it. The sites are searched in PET-MAD, an open machine-learned potential trained on r²SCAN, with the D3 dispersion correction added. D3 alone treats Pd as Ag. In each try the molecule is turned at random, lowered at a random place until it touches, and relaxed together with 13 of the slab's atoms. Those over 4 Å under the top are held. Water is also started split, as OH and H. A molecule counts as split if its own bonds have changed. After each try the molecule is taken away and the face relaxed again. If that lies over 0.05 eV under the clean face, the molecule has also set off a change of the face, and E_slab is the changed face's energy. A try doesn't count if it gains over 6 eV, if it only swaps an H with the slab, or if the molecule or a piece of it ends over 4.5 Å from the slab.

## The search

PET-MAD returned −155.5452 eV for the clean slab, and the following for the molecules alone.

| Molecule | Energy (eV) | Bonds (Å) |
| --- | --- | --- |
| H₂O | −15.3019 | O–H 0.96, O–H 0.96 |
| CO₂ | −24.7570 | C–O 1.16, C–O 1.16 |
| CO | −16.0395 | O–C 1.13 |
| NH₃ | −20.7768 | N–H 1.01, N–H 1.01, N–H 1.01 |

### H₂O

The contacts are the shortest distance from each of the molecule's elements to the slab, and name the molecule's atom first. The height is its mean above the face's outermost atom.

| Started | Ended | Energy (eV) | E_slab (eV) | Adsorption energy (eV) | Its bonds (Å) | Closest contacts (Å) | Height (Å) | Face's largest move (Å) | Counts |
| --- | --- | --- | --- | --- | --- | --- | --- | --- | --- |
| whole | whole | −171.0846 | −155.5452 | −0.237 | O–H 0.96, O–H 0.96 | H–Cl 2.82, O–Cl 3.55 | 1.24 | 0.31 | yes |
| whole | whole | −171.0621 | −155.5452 | −0.215 | O–H 0.96, O–H 0.96 | H–Cl 2.78, O–Cl 3.46 | 2.15 | 0.14 | yes |
| whole | whole | −171.0597 | −155.5452 | −0.213 | O–H 0.96, O–H 0.96 | H–Cl 2.77, O–Cl 3.50 | 2.18 | 0.22 | yes |
| split | whole | −171.0536 | −155.5452 | −0.206 | O–H 0.96, O–H 0.96 | H–Cl 2.60, O–Cl 3.32 | 1.81 | 0.14 | yes |
| split | whole | −171.0506 | −155.5452 | −0.203 | O–H 0.96, O–H 0.96 | H–Cl 2.90, O–Cl 3.56 | 2.45 | 0.12 | yes |
| whole | whole | −171.0505 | −155.5452 | −0.203 | O–H 0.96, O–H 0.96 | H–Cl 2.62, O–Cl 3.56 | 2.25 | 0.21 | yes |
| whole | whole | −171.0475 | −155.5452 | −0.200 | O–H 0.96, O–H 0.96 | H–Cl 2.63, O–Cl 3.58 | 2.31 | 0.15 | yes |
| whole | whole | −171.0407 | −155.5452 | −0.194 | O–H 0.96, O–H 0.96 | H–Cl 2.60, O–Cl 3.55 | 1.26 | 0.15 | yes |
| whole | whole | −171.0366 | −155.5452 | −0.189 | O–H 0.96, O–H 0.96 | H–Cl 2.80, O–Cl 3.52 | 2.04 | 0.25 | yes |
| whole | whole | −171.0355 | −155.5452 | −0.188 | O–H 0.96, O–H 0.96 | H–Cl 2.69, O–Cl 3.57 | 2.18 | 0.15 | yes |
| whole | whole | −171.0335 | −155.5452 | −0.186 | O–H 0.96, O–H 0.96 | H–Cl 2.70, O–Cl 3.47 | 1.37 | 0.15 | yes |
| whole | whole | −171.0335 | −155.5452 | −0.186 | O–H 0.96, O–H 0.96 | H–Cl 2.67, O–Cl 3.49 | 2.58 | 0.14 | yes |
| whole | whole | −171.0259 | −155.5452 | −0.179 | O–H 0.96, O–H 0.96 | H–Cl 2.84, O–Cl 3.61 | 2.58 | 0.13 | yes |
| whole | whole | −171.0243 | −155.5452 | −0.177 | O–H 0.96, O–H 0.96 | H–Cl 2.69, O–Cl 3.38 | 1.42 | 0.23 | yes |
| whole | whole | −171.0209 | −155.5452 | −0.174 | O–H 0.96, O–H 0.96 | H–Cl 2.59, O–Cl 3.47 | 2.21 | 0.21 | yes |
| whole | whole | −170.9898 | −155.5452 | −0.143 | O–H 0.96, O–H 0.96 | H–Cl 2.83, O–Cl 3.57 | 3.14 | 0.14 | yes |
| split | whole | −170.8543 | −155.5452 | −0.007 | O–H 0.97, O–H 0.97 | H–Cl 2.23, O–Sn 2.30 | −1.51 | 1.38 | yes |
| split | split | −170.8422 | −155.5452 | 0.005 | O–H 0.97 | H–Cl 1.30, O–Li 1.93 | −1.51 | 2.59 | yes |
| split | split | −170.7681 | −155.5452 | 0.079 | O–H 0.97 | H–Cl 1.31, O–Li 1.97 | −1.48 | 2.25 | yes |
| split | split | −170.7156 | −155.5452 | 0.132 | O–H 0.97 | H–Cl 1.29, O–Li 1.92 | −1.56 | 2.55 | yes |
| split | split | −170.6484 | −155.5452 | 0.199 | O–H 0.96 | H–Cl 1.29, O–Li 2.00 | −1.35 | 2.67 | yes |
| split | split | −170.6430 | −155.5452 | 0.204 | O–H 0.96 | H–Cl 1.30, O–Li 2.02 | −2.29 | 2.64 | yes |
| split | whole | −170.5204 | −155.5452 | 0.327 | O–H 0.97, O–H 1.10 | H–Cl 1.67, O–Sn 2.09 | −1.02 | 2.22 | yes |
| split | split | −170.2013 | −155.5452 | 0.646 | O–H 0.97 | H–Cl 1.30, O–Li 1.93 | −1.53 | 2.43 | yes |
| split | split | −169.7442 | −155.5452 | 1.103 | O–H 0.96 | H–Pd 1.65, O–Pd 2.06 | −1.61 | 1.47 | yes |
| split | split | −169.5293 | −155.5452 | 1.318 | O–H 0.96 | H–Pd 1.50, O–Li 1.90 | −0.98 | 2.20 | yes |
| split | split | −168.2988 | −155.5452 | 2.548 | O–H 1.03 | H–Pd 1.58, O–Pd 2.02 | 0.43 | 0.60 | yes, though still falling |
| split | split | −168.0687 | −155.5452 | 2.778 | O–H 0.95 | H–Cl 1.30, O–Li 1.69 | −0.63 | 2.54 | yes |

### CO₂

| Started | Ended | Energy (eV) | E_slab (eV) | Adsorption energy (eV) | Its bonds (Å) | Closest contacts (Å) | Height (Å) | Face's largest move (Å) | Counts |
| --- | --- | --- | --- | --- | --- | --- | --- | --- | --- |
| whole | whole | −180.6424 | −155.5452 | −0.340 | C–O 1.16, C–O 1.16 | O–Cl 3.44, C–Cl 3.50 | 2.03 | 0.18 | yes |
| whole | whole | −180.6278 | −155.5452 | −0.326 | C–O 1.16, C–O 1.16 | C–Cl 3.38, O–Cl 3.46 | 2.56 | 0.15 | yes |
| whole | whole | −180.6249 | −155.5452 | −0.323 | C–O 1.16, C–O 1.16 | O–Cl 3.31, C–Cl 3.66 | 2.09 | 0.19 | yes |
| whole | whole | −180.6190 | −155.5452 | −0.317 | C–O 1.16, C–O 1.16 | C–Cl 3.32, O–Cl 3.41 | 2.45 | 0.13 | yes |
| whole | whole | −180.6169 | −155.5452 | −0.315 | C–O 1.16, C–O 1.16 | O–Cl 3.51, C–Cl 3.51 | 2.43 | 0.18 | yes |
| whole | whole | −180.6129 | −155.5452 | −0.311 | C–O 1.16, C–O 1.16 | C–Cl 3.41, O–Cl 3.51 | 2.73 | 0.10 | yes |
| whole | whole | −180.6120 | −155.5452 | −0.310 | C–O 1.16, C–O 1.16 | O–Cl 3.38, C–Cl 3.45 | 1.74 | 0.09 | yes |
| whole | whole | −180.6103 | −155.5452 | −0.308 | C–O 1.16, C–O 1.16 | O–Cl 3.28, C–Cl 3.57 | 3.04 | 0.07 | yes |
| whole | whole | −180.5999 | −155.5452 | −0.298 | C–O 1.16, C–O 1.16 | O–Cl 3.41, C–Cl 3.50 | 2.54 | 0.14 | yes |
| whole | whole | −180.5979 | −155.5452 | −0.296 | C–O 1.16, C–O 1.16 | O–Cl 3.47, C–Cl 3.50 | 2.41 | 0.19 | yes |
| whole | whole | −180.5936 | −155.5452 | −0.291 | C–O 1.16, C–O 1.16 | C–Cl 3.35, O–Cl 3.44 | 3.21 | 0.20 | yes |
| whole | whole | −180.5878 | −155.5452 | −0.286 | C–O 1.16, C–O 1.16 | C–Cl 3.34, O–Cl 3.50 | 2.76 | 0.18 | yes |
| whole | whole | −180.5841 | −155.5452 | −0.282 | C–O 1.16, C–O 1.16 | O–Cl 3.35, C–Cl 3.43 | 2.58 | 0.11 | yes |
| whole | whole | −180.5674 | −155.5452 | −0.265 | C–O 1.16, C–O 1.16 | O–Cl 3.30, C–Cl 3.75 | 3.27 | 0.15 | yes |

### CO

| Started | Ended | Energy (eV) | E_slab (eV) | Adsorption energy (eV) | Its bonds (Å) | Closest contacts (Å) | Height (Å) | Face's largest move (Å) | Counts |
| --- | --- | --- | --- | --- | --- | --- | --- | --- | --- |
| whole | whole | −171.7450 | −155.5452 | −0.160 | O–C 1.12 | C–Cl 3.44, O–Cl 3.50 | 1.66 | 0.14 | yes |
| whole | whole | −171.7447 | −155.5452 | −0.160 | O–C 1.12 | O–Cl 3.47, C–Cl 3.65 | 1.74 | 0.11 | yes |
| whole | whole | −171.7429 | −155.5452 | −0.158 | O–C 1.13 | C–Cl 3.48, O–Cl 3.51 | 2.54 | 0.19 | yes |
| whole | whole | −171.7393 | −155.5452 | −0.155 | O–C 1.13 | O–Cl 3.44, C–Cl 3.77 | 2.52 | 0.12 | yes |
| whole | whole | −171.7285 | −155.5452 | −0.144 | O–C 1.13 | C–Cl 3.42, O–Cl 3.50 | 1.95 | 0.07 | yes |
| whole | whole | −171.7278 | −155.5452 | −0.143 | O–C 1.12 | C–Cl 3.40, O–Cl 3.47 | 2.25 | 0.06 | yes |
| whole | whole | −171.7263 | −155.5452 | −0.142 | O–C 1.13 | C–Cl 3.68, O–Cl 3.80 | 2.85 | 0.09 | yes |
| whole | whole | −171.7237 | −155.5452 | −0.139 | O–C 1.13 | O–Cl 3.27, C–Cl 3.71 | 2.00 | 0.08 | yes |
| whole | whole | −171.7233 | −155.5452 | −0.139 | O–C 1.12 | O–Cl 3.47, C–Cl 3.49 | 2.67 | 0.12 | yes |
| whole | whole | −171.7202 | −155.5452 | −0.136 | O–C 1.12 | O–Cl 3.53, C–Cl 3.56 | 2.63 | 0.14 | yes |
| whole | whole | −171.7173 | −155.5452 | −0.133 | O–C 1.12 | O–Cl 3.34, C–Cl 3.54 | 2.71 | 0.11 | yes |
| whole | whole | −171.7169 | −155.5452 | −0.132 | O–C 1.12 | O–Cl 3.43, C–Cl 3.52 | 2.52 | 0.12 | yes |
| whole | whole | −171.7077 | −155.5452 | −0.123 | O–C 1.13 | C–Cl 3.36, O–Cl 3.47 | 2.78 | 0.19 | yes |
| whole | whole | −171.6877 | −155.5452 | −0.103 | O–C 1.13 | C–Cl 3.32, O–Cl 3.50 | 3.30 | 0.12 | yes |

### NH₃

| Started | Ended | Energy (eV) | E_slab (eV) | Adsorption energy (eV) | Its bonds (Å) | Closest contacts (Å) | Height (Å) | Face's largest move (Å) | Counts |
| --- | --- | --- | --- | --- | --- | --- | --- | --- | --- |
| whole | whole | −176.5716 | −155.5452 | −0.250 | N–H 1.01, N–H 1.01, N–H 1.01 | H–Cl 2.89, N–Cl 3.62 | 1.63 | 0.29 | yes |
| whole | whole | −176.5696 | −155.5452 | −0.248 | N–H 1.01, N–H 1.01, N–H 1.01 | H–Cl 2.84, N–Cl 3.69 | 1.70 | 0.14 | yes |
| whole | whole | −176.5416 | −155.5452 | −0.220 | N–H 1.01, N–H 1.01, N–H 1.01 | H–Cl 2.83, N–Cl 3.35 | 2.43 | 0.23 | yes |
| whole | whole | −176.5349 | −155.5452 | −0.213 | N–H 1.01, N–H 1.01, N–H 1.01 | H–Cl 2.99, N–Cl 3.47 | 2.53 | 0.29 | yes |
| whole | whole | −176.5317 | −155.5452 | −0.210 | N–H 1.01, N–H 1.01, N–H 1.01 | H–Cl 2.88, N–Cl 3.74 | 1.92 | 0.15 | yes |
| whole | whole | −176.5314 | −155.5452 | −0.209 | N–H 1.01, N–H 1.01, N–H 1.01 | H–Cl 3.11, N–Cl 4.00 | 2.55 | 0.10 | yes |
| whole | whole | −176.5294 | −155.5452 | −0.207 | N–H 1.01, N–H 1.01, N–H 1.01 | H–Cl 2.70, N–Cl 3.57 | 1.84 | 0.20 | yes |
| whole | whole | −176.5219 | −155.5452 | −0.200 | N–H 1.01, N–H 1.01, N–H 1.01 | H–Cl 2.91, N–Cl 3.53 | 2.82 | 0.20 | yes |
| whole | whole | −176.5171 | −155.5452 | −0.195 | N–H 1.01, N–H 1.01, N–H 1.01 | H–Cl 2.94, N–Cl 3.64 | 2.72 | 0.24 | yes |
| whole | whole | −176.5147 | −155.5452 | −0.193 | N–H 1.01, N–H 1.01, N–H 1.01 | H–Cl 3.00, N–Cl 3.58 | 2.92 | 0.19 | yes |
| whole | whole | −176.5077 | −155.5452 | −0.186 | N–H 1.01, N–H 1.01, N–H 1.01 | H–Cl 3.34, N–Cl 3.73 | 2.52 | 0.20 | yes |
| whole | whole | −176.5017 | −155.5452 | −0.180 | N–H 1.01, N–H 1.01, N–H 1.01 | H–Cl 3.13, N–Cl 3.87 | 2.83 | 0.16 | yes |
| whole | whole | −176.4978 | −155.5452 | −0.176 | N–H 1.01, N–H 1.01, N–H 1.01 | H–Cl 3.13, N–Cl 3.63 | 2.78 | 0.25 | yes |
| whole | whole | −176.4555 | −155.5452 | −0.134 | N–H 1.01, N–H 1.01, N–H 1.01 | H–Cl 3.04, N–Cl 3.52 | 3.42 | 0.20 | yes |

For the most strongly bound try, CO₂, E = −180.6424 − (−155.5452) − (−24.7570) = −0.340 eV. The whole search took 3 minutes on a machine with 60 CPU cores.

## The check in DFT

These lowest tries are run as they are in r²SCAN+rVV10, with a dipole correction, a 600 eV cutoff and a 3×2×1 mesh. Forces remain, since DFT relaxes nothing here and the held atoms never moved. For the clean slab VASP printed:

```
       N       E                     dE             d eps       ncg     rms          rms(c)
DAV:   1    -0.485137698840E+03   -0.48514E+03   -0.10422E+01  3288   0.190E+01    0.575E+00
DAV:   2    -0.484840945213E+03    0.29675E+00   -0.23288E+00  3696   0.166E+01    0.377E+00
DAV:   3    -0.484837421378E+03    0.35238E-02   -0.44151E-01  3752   0.424E+00    0.235E+00
DAV:   4    -0.484841789474E+03   -0.43681E-02   -0.10042E-01  3760   0.183E+00    0.143E+00
DAV:   5    -0.484845979766E+03   -0.41903E-02   -0.29115E-02  3728   0.988E-01    0.371E-01
DAV:   6    -0.484845755809E+03    0.22396E-03   -0.49387E-03  3720   0.524E-01    0.268E-01
DAV:   7    -0.484845609472E+03    0.14634E-03   -0.13368E-03  3312   0.189E-01    0.146E-01
DAV:   8    -0.484845567087E+03    0.42385E-04   -0.26193E-04  2048   0.126E-01    0.259E-02
DAV:   9    -0.484845613435E+03   -0.46348E-04   -0.48780E-05  1376   0.115E-01    0.182E-02
DAV:  10    -0.484845638334E+03   -0.24899E-04   -0.39886E-05  1376   0.816E-02
   1 F= -.48484564E+03 E0= -.48484564E+03  d E =-.394703E-14

  FREE ENERGIE OF THE ION-ELECTRON SYSTEM (eV)
  ---------------------------------------------------
  free  energy   TOTEN  =      -484.84563833 eV

  energy  without entropy=     -484.84563833  energy(sigma->0) =     -484.84563833

 dipolmoment           0.000000      0.000000     -0.155254 electrons x Angstroem
```

With CO₂:

```
       N       E                     dE             d eps       ncg     rms          rms(c)
DAV:   1    -0.510436026250E+03   -0.51044E+03   -0.10475E+01  3480   0.180E+01    0.560E+00
DAV:   2    -0.510186060583E+03    0.24997E+00   -0.17539E+00  3808   0.148E+01    0.368E+00
DAV:   3    -0.510195241469E+03   -0.91809E-02   -0.37280E-01  3840   0.393E+00    0.219E+00
DAV:   4    -0.510204733098E+03   -0.94916E-02   -0.79351E-02  3896   0.172E+00    0.129E+00
DAV:   5    -0.510207403317E+03   -0.26702E-02   -0.18369E-02  3832   0.903E-01    0.335E-01
DAV:   6    -0.510207140177E+03    0.26314E-03   -0.30998E-03  3808   0.448E-01    0.248E-01
DAV:   7    -0.510207081104E+03    0.59073E-04   -0.10314E-03  3376   0.153E-01    0.114E-01
DAV:   8    -0.510207009245E+03    0.71859E-04   -0.73231E-05  1536   0.107E-01    0.257E-02
DAV:   9    -0.510207067300E+03   -0.58055E-04   -0.42345E-05  1408   0.107E-01    0.152E-02
DAV:  10    -0.510207075742E+03   -0.84415E-05   -0.31776E-05  1408   0.746E-02
   1 F= -.51020708E+03 E0= -.51020708E+03  d E =-.604557E-55

  FREE ENERGIE OF THE ION-ELECTRON SYSTEM (eV)
  ---------------------------------------------------
  free  energy   TOTEN  =      -510.20707574 eV

  energy  without entropy=     -510.20707574  energy(sigma->0) =     -510.20707574

 dipolmoment           0.000000      0.000000     -0.145777 electrons x Angstroem

 POSITION                                       TOTAL-FORCE (eV/Angst)
 -----------------------------------------------------------------------------------
      3.83981      5.33351      9.69078        -0.008370      0.003057     -0.037079
      5.62119      3.23828     15.48655         0.016865      0.026915     -0.021208
      0.73507      1.12589     21.19740        -0.012033      0.028688     -0.009576
      3.57716      8.63817     25.00022        -0.128356      0.074066      0.000474
      4.21006      7.87834     24.39473         0.181400     -0.181376     -0.126711
      2.93600      9.39110     25.60522        -0.064979      0.111426      0.069988
      3.24304      2.50163      7.37680         0.000411     -0.024215      0.069206
      2.56790      6.64483      8.12176        -0.029964     -0.006911      0.027960
      5.90910      5.40194      8.21129         0.004883      0.011207      0.020768
      5.58072      9.31776      8.40601        -0.015852     -0.025881      0.060593
      0.92100      1.92583     10.12302         0.003680     -0.018210      0.022839
      4.31474      3.17385     10.76127         0.023882      0.020453      0.033812
      4.90627      6.98496     11.07700         0.010540     -0.009522      0.024927
      1.54459      5.28832     11.15564         0.014255     -0.031299      0.026133
      2.27112      8.99965     11.64119        -0.004115      0.001974      0.020811
      5.42214      0.48078     13.01940        -0.005268     -0.019153      0.044734
      4.37043      4.55809     13.91967        -0.025111      0.001608      0.008234
      1.11046      3.23366     14.03045         0.007270      0.024320     -0.004328
      0.73175      7.12378     14.07867         0.006908     -0.024482     -0.018028
      2.72224      9.71796     15.49525         0.001147     -0.006818      0.005275
      6.08611      1.04899     16.49482         0.022289      0.018259      0.034067
      0.07525      4.92306     16.83386        -0.006875     -0.013656      0.041592
      3.34756      3.20778     16.92069         0.009448     -0.030345      0.060561
      4.04043      7.02452     17.30843        -0.009409     -0.007386      0.014478
      0.64113      8.26657     18.71696         0.005148      0.036366      0.003939
      5.99448      2.32717     19.68028         0.023781      0.014348      0.002437
      2.76860      1.12368     19.79869        -0.023819     -0.069421     -0.074763
      2.41167      4.96436     19.73066        -0.031644      0.011531      0.028590
      4.41536      7.60754     20.96730        -0.057556      0.068816      0.004270
      1.00545      8.81986     22.28989         0.027054      0.030221      0.026693
      1.69590      2.87761     22.50487         0.025418     -0.050347      0.103040
      4.88371      1.19907     22.81518         0.062281     -0.097348      0.098226
      5.71693      5.00947     22.96937        -0.005905     -0.002111     -0.077256
      0.66051      9.27115      9.98821        -0.015949      0.026361     -0.019795
      3.98974      9.06920     10.08796         0.018966      0.012346     -0.005869
      2.44540      7.19935     15.62343         0.000007     -0.009798     -0.019422
      5.77012      6.97718     15.76645        -0.007074      0.006083     -0.016991
      4.14542      5.10158     21.24693        -0.011815      0.015544      0.024559
      0.83766      4.90767     21.42878         0.019138     -0.043503     -0.041677
      3.21528      1.50132      9.47998        -0.007541      0.017563     -0.114225
      0.60927      6.79552      9.60773         0.000814      0.020864     -0.071713
      5.06602      9.27042     15.07947        -0.012285      0.009988     -0.064035
      2.38458      4.70645     15.37758         0.014945     -0.005426     -0.072542
      0.17299      7.20181     20.74185         0.002248      0.015830     -0.027519
      4.03147      2.60388     21.14754        -0.018856      0.069374     -0.055468
 -----------------------------------------------------------------------------------
    total drift:                                0.018211      0.016797     -0.019113
```

For CO₂ alone:

```
  FREE ENERGIE OF THE ION-ELECTRON SYSTEM (eV)
  ---------------------------------------------------
  free  energy   TOTEN  =       -25.19075556 eV

  energy  without entropy=      -25.19075556  energy(sigma->0) =      -25.19075556
```

So E = −510.2071 − (−484.8456) − (−25.1908) = −0.171 eV, against PET-MAD's −0.340. The largest force on the molecule's atoms is 0.29 eV/Å.

With NH₃:

```
       N       E                     dE             d eps       ncg     rms          rms(c)
DAV:   1    -0.505287859333E+03   -0.50529E+03   -0.90428E+00  3264   0.155E+01    0.494E+00
DAV:   2    -0.505213879077E+03    0.73980E-01   -0.12148E+00  3848   0.112E+01    0.326E+00
DAV:   3    -0.505221970266E+03   -0.80912E-02   -0.22229E-01  3840   0.353E+00    0.202E+00
DAV:   4    -0.505231360573E+03   -0.93903E-02   -0.67205E-02  3856   0.136E+00    0.993E-01
DAV:   5    -0.505232717747E+03   -0.13572E-02   -0.12978E-02  3856   0.700E-01    0.348E-01
DAV:   6    -0.505232545744E+03    0.17200E-03   -0.21289E-03  3576   0.377E-01    0.249E-01
DAV:   7    -0.505232508577E+03    0.37167E-04   -0.10374E-03  3240   0.138E-01    0.731E-02
DAV:   8    -0.505232433889E+03    0.74688E-04   -0.94722E-05  1728   0.105E-01    0.330E-02
DAV:   9    -0.505232453849E+03   -0.19960E-04   -0.46388E-05  1504   0.938E-02
   1 F= -.50523245E+03 E0= -.50523245E+03  d E =-.377599E-45

  FREE ENERGIE OF THE ION-ELECTRON SYSTEM (eV)
  ---------------------------------------------------
  free  energy   TOTEN  =      -505.23245385 eV

  energy  without entropy=     -505.23245385  energy(sigma->0) =     -505.23245385

 dipolmoment           0.000000      0.000000     -0.252819 electrons x Angstroem

 POSITION                                       TOTAL-FORCE (eV/Angst)
 -----------------------------------------------------------------------------------
      3.26930      8.48129     23.86173        -0.006365      0.045534     -0.007621
      3.09033      7.83268     25.34583        -0.017374      0.046172      0.058704
      4.57875      8.03046     24.71140         0.030808      0.022950      0.023877
      3.83981      5.33351      9.69078        -0.008655      0.002512     -0.037341
      5.62119      3.23828     15.48655         0.015322      0.026608     -0.021195
      0.71418      1.10810     21.07024        -0.016735      0.025603      0.034528
      3.62542      7.77139     24.48971         0.002552     -0.156400     -0.147419
      3.24304      2.50163      7.37680         0.001983     -0.021487      0.066082
      2.56790      6.64483      8.12176        -0.021427     -0.010857      0.032333
      5.90910      5.40194      8.21129        -0.005840      0.008789      0.023632
      5.58072      9.31776      8.40601        -0.017196     -0.023812      0.052408
      0.92100      1.92583     10.12302        -0.002040     -0.011000      0.025609
      4.31474      3.17385     10.76127         0.024561      0.030187      0.031674
      4.90627      6.98496     11.07700         0.004443     -0.016352      0.022310
      1.54459      5.28832     11.15564         0.022964     -0.033707      0.026027
      2.27112      8.99965     11.64119        -0.002814      0.000214      0.030349
      5.42214      0.48078     13.01940        -0.002065     -0.013781      0.042581
      4.37043      4.55809     13.91967        -0.015938     -0.002638      0.011608
      1.11046      3.23366     14.03045        -0.004873      0.020135     -0.001222
      0.73175      7.12378     14.07867         0.006217     -0.021690     -0.025457
      2.72224      9.71796     15.49525        -0.005256      0.002553      0.007418
      6.08611      1.04899     16.49482         0.025980      0.030096      0.032201
      0.07525      4.92306     16.83386        -0.016599     -0.020958      0.034590
      3.34756      3.20778     16.92069         0.016217     -0.019574      0.049193
      4.04043      7.02452     17.30843        -0.013599     -0.012569      0.028156
      0.64113      8.26657     18.71696        -0.009146      0.052099     -0.072481
      5.92272      2.35225     19.66624         0.049872      0.016776     -0.014772
      2.73549      1.13416     19.75316        -0.034345     -0.064764     -0.073757
      2.35113      4.95110     19.72821        -0.036306      0.015534      0.024234
      4.35961      7.62221     20.94362        -0.051147      0.036828     -0.001441
      0.90555      8.85780     22.25081         0.003347     -0.016986     -0.003244
      1.59920      2.84555     22.47227         0.026817     -0.045577      0.065669
      4.77091      1.19012     22.81476         0.045140     -0.059686      0.068486
      5.65590      5.02845     22.97302        -0.006585     -0.002664     -0.120201
      0.66051      9.27115      9.98821        -0.019967      0.026092     -0.017869
      3.98974      9.06920     10.08796         0.020322      0.010749     -0.007254
      2.44540      7.19935     15.62343        -0.004266     -0.012264     -0.020791
      5.77012      6.97718     15.76645        -0.005387      0.003438     -0.020649
      4.06726      5.11164     21.26139         0.015400      0.032438      0.052839
      0.76767      4.89616     21.42192         0.013677     -0.034101     -0.017501
      3.21528      1.50132      9.47998        -0.004164      0.014582     -0.115000
      0.60927      6.79552      9.60773         0.001883      0.020473     -0.072346
      5.06602      9.27042     15.07947        -0.005793      0.011735     -0.066308
      2.38458      4.70645     15.37758         0.020460     -0.007977     -0.070308
      0.11528      7.18810     20.71762         0.001121      0.073611      0.080552
      3.96350      2.61543     21.14273        -0.015204      0.033137      0.009120
 -----------------------------------------------------------------------------------
    total drift:                                0.004314     -0.007776     -0.013891
```

For NH₃ alone:

```
  FREE ENERGIE OF THE ION-ELECTRON SYSTEM (eV)
  ---------------------------------------------------
  free  energy   TOTEN  =       -20.19720939 eV

  energy  without entropy=      -20.19720939  energy(sigma->0) =      -20.19720939
```

So E = −505.2325 − (−484.8456) − (−20.1972) = −0.190 eV, against PET-MAD's −0.250. The largest force on the molecule's atoms is 0.21 eV/Å.

With H₂O:

```
       N       E                     dE             d eps       ncg     rms          rms(c)
DAV:   1    -0.500246672682E+03   -0.50025E+03   -0.97943E+00  3248   0.171E+01    0.529E+00
DAV:   2    -0.500077707964E+03    0.16896E+00   -0.16780E+00  3752   0.138E+01    0.353E+00
DAV:   3    -0.500083091040E+03   -0.53831E-02   -0.31359E-01  3808   0.387E+00    0.220E+00
DAV:   4    -0.500091940053E+03   -0.88490E-02   -0.76120E-02  3840   0.157E+00    0.126E+00
DAV:   5    -0.500094680960E+03   -0.27409E-02   -0.17567E-02  3776   0.859E-01    0.337E-01
DAV:   6    -0.500094481093E+03    0.19987E-03   -0.28286E-03  3664   0.461E-01    0.247E-01
DAV:   7    -0.500094447012E+03    0.34081E-04   -0.10440E-03  3352   0.152E-01    0.113E-01
DAV:   8    -0.500094375149E+03    0.71864E-04   -0.83490E-05  1576   0.112E-01    0.279E-02
DAV:   9    -0.500094431161E+03   -0.56012E-04   -0.38807E-05  1440   0.102E-01    0.154E-02
DAV:  10    -0.500094435703E+03   -0.45422E-05   -0.29405E-05  1392   0.736E-02
   1 F= -.50009444E+03 E0= -.50009444E+03  d E =-.112113E-22

  FREE ENERGIE OF THE ION-ELECTRON SYSTEM (eV)
  ---------------------------------------------------
  free  energy   TOTEN  =      -500.09443570 eV

  energy  without entropy=     -500.09443570  energy(sigma->0) =     -500.09443570

 dipolmoment           0.000000      0.000000      0.045310 electrons x Angstroem

 POSITION                                       TOTAL-FORCE (eV/Angst)
 -----------------------------------------------------------------------------------
      3.55057      8.66145     23.80746         0.008218      0.025378     -0.011260
      4.67668      7.85464     24.41571         0.088865     -0.001155      0.030146
      3.83981      5.33351      9.69078        -0.008286      0.003234     -0.036685
      5.62119      3.23828     15.48655         0.015658      0.026408     -0.020518
      0.70552      1.08735     21.15964        -0.018098      0.040336      0.006555
      3.72055      7.93441     24.41308        -0.097531     -0.052512     -0.060775
      3.24304      2.50163      7.37680         0.000818     -0.023615      0.069904
      2.56790      6.64483      8.12176        -0.029731     -0.007320      0.029111
      5.90910      5.40194      8.21129         0.004435      0.010941      0.021540
      5.58072      9.31776      8.40601        -0.016574     -0.025839      0.060084
      0.92100      1.92583     10.12302         0.002934     -0.016792      0.023563
      4.31474      3.17385     10.76127         0.023801      0.021188      0.033620
      4.90627      6.98496     11.07700         0.009994     -0.009908      0.024804
      1.54459      5.28832     11.15564         0.014998     -0.031580      0.026359
      2.27112      8.99965     11.64119        -0.003252      0.001603      0.022443
      5.42214      0.48078     13.01940        -0.004881     -0.018676      0.046104
      4.37043      4.55809     13.91967        -0.024446      0.001872      0.009282
      1.11046      3.23366     14.03045         0.005861      0.024691     -0.003895
      0.73175      7.12378     14.07867         0.006227     -0.024414     -0.017254
      2.72224      9.71796     15.49525         0.001453     -0.006394      0.006355
      6.08611      1.04899     16.49482         0.025365      0.023163      0.038965
      0.07525      4.92306     16.83386        -0.012177     -0.016938      0.042607
      3.34756      3.20778     16.92069         0.010301     -0.029295      0.062703
      4.04043      7.02452     17.30843        -0.014860     -0.012455      0.017841
      0.64113      8.26657     18.71696        -0.002150      0.047450     -0.069118
      5.91590      2.28691     19.71219         0.042714      0.031425     -0.022501
      2.72099      1.10859     19.80880        -0.036851     -0.072662     -0.091915
      2.35428      4.93033     19.73164        -0.044878      0.007633      0.036014
      4.36221      7.60490     20.93471        -0.038563      0.030523     -0.014447
      0.90635      8.81220     22.27944         0.001465     -0.009875      0.008510
      1.60326      2.85591     22.50156         0.033060     -0.046047      0.081574
      4.76746      1.19513     22.87811         0.044600     -0.055951      0.049291
      5.65832      5.02957     22.97522        -0.028240     -0.007049     -0.109277
      0.66051      9.27115      9.98821        -0.016658      0.026556     -0.019022
      3.98974      9.06920     10.08796         0.020014      0.011231     -0.005690
      2.44540      7.19935     15.62343         0.000017     -0.009876     -0.021259
      5.77012      6.97718     15.76645        -0.008142      0.004149     -0.019137
      4.07370      5.09474     21.25995         0.024862      0.011467      0.048880
      0.76928      4.88916     21.42418         0.030112     -0.035244     -0.034444
      3.21528      1.50132      9.47998        -0.002533      0.017951     -0.115075
      0.60927      6.79552      9.60773         0.002090      0.020358     -0.072402
      5.06602      9.27042     15.07947        -0.011389      0.010562     -0.062412
      2.38458      4.70645     15.37758         0.020355     -0.007664     -0.068397
      0.12273      7.17863     20.71161        -0.013122      0.057272      0.071749
      3.95843      2.59359     21.18098        -0.005854      0.065874      0.007476
 -----------------------------------------------------------------------------------
    total drift:                                0.012840      0.011965     -0.037201
```

For H₂O alone:

```
  FREE ENERGIE OF THE ION-ELECTRON SYSTEM (eV)
  ---------------------------------------------------
  free  energy   TOTEN  =       -15.06444121 eV

  energy  without entropy=      -15.06444121  energy(sigma->0) =      -15.06444121
```

So E = −500.0944 − (−484.8456) − (−15.0644) = −0.184 eV, against PET-MAD's −0.237. The largest force on the molecule's atoms is 0.13 eV/Å.

With H₂O, split:

```
       N       E                     dE             d eps       ncg     rms          rms(c)
DAV:   1    -0.500129882297E+03   -0.50013E+03   -0.10098E+01  3360   0.180E+01    0.548E+00
DAV:   2    -0.499921694115E+03    0.20819E+00   -0.14885E+00  3752   0.145E+01    0.357E+00
DAV:   3    -0.499929275294E+03   -0.75812E-02   -0.32227E-01  3808   0.395E+00    0.216E+00
DAV:   4    -0.499939353688E+03   -0.10078E-01   -0.76134E-02  3840   0.170E+00    0.126E+00
DAV:   5    -0.499941663503E+03   -0.23098E-02   -0.16689E-02  3808   0.903E-01    0.350E-01
DAV:   6    -0.499941441698E+03    0.22180E-03   -0.29624E-03  3600   0.451E-01    0.259E-01
DAV:   7    -0.499941384495E+03    0.57203E-04   -0.10061E-03  3304   0.162E-01    0.110E-01
DAV:   8    -0.499941311071E+03    0.73424E-04   -0.10064E-04  1608   0.112E-01    0.312E-02
DAV:   9    -0.499941347192E+03   -0.36121E-04   -0.38198E-05  1440   0.101E-01
   1 F= -.49994135E+03 E0= -.49994135E+03  d E =-.817721E-75

  FREE ENERGIE OF THE ION-ELECTRON SYSTEM (eV)
  ---------------------------------------------------
  free  energy   TOTEN  =      -499.94134719 eV

  energy  without entropy=     -499.94134719  energy(sigma->0) =     -499.94134719

 dipolmoment           0.000000      0.000000     -0.252560 electrons x Angstroem

 POSITION                                       TOTAL-FORCE (eV/Angst)
 -----------------------------------------------------------------------------------
      1.20521      8.79569     22.65917        -0.019291     -0.010516     -0.012409
      3.46934      9.42154     23.69403         0.002531     -0.025137      0.009567
      3.83981      5.33351      9.69078        -0.008536      0.003730     -0.036665
      5.62119      3.23828     15.48655         0.020359      0.029283     -0.021386
      0.72659      0.98016     21.25695        -0.000992      0.026409      0.010830
      0.70508      9.00119     21.85128        -0.011718      0.015957     -0.011987
      3.24304      2.50163      7.37680         0.000284     -0.023321      0.067916
      2.56790      6.64483      8.12176        -0.028234     -0.008119      0.028541
      5.90910      5.40194      8.21129         0.001660      0.010415      0.020727
      5.58072      9.31776      8.40601        -0.017285     -0.026489      0.058777
      0.92100      1.92583     10.12302         0.001624     -0.016850      0.023668
      4.31474      3.17385     10.76127         0.023580      0.022804      0.033412
      4.90627      6.98496     11.07700         0.008091     -0.011179      0.023821
      1.54459      5.28832     11.15564         0.015900     -0.032109      0.026199
      2.27112      8.99965     11.64119        -0.003544      0.000665      0.022218
      5.42214      0.48078     13.01940        -0.004572     -0.017863      0.046455
      4.37043      4.55809     13.91967        -0.024459     -0.001527      0.010169
      1.11046      3.23366     14.03045         0.006608      0.022181     -0.005841
      0.73175      7.12378     14.07867         0.005449     -0.024428     -0.018731
      2.72224      9.71796     15.49525         0.000877     -0.007048      0.004080
      6.08611      1.04899     16.49482         0.023047      0.045533      0.067675
      0.07525      4.92306     16.83386        -0.003553     -0.022038      0.037482
      3.34756      3.20778     16.92069         0.001663     -0.025951      0.115754
      4.04043      7.02452     17.30843        -0.013756     -0.011746      0.017572
      0.64113      8.26657     18.71696        -0.004589      0.033701     -0.081262
      5.96571      2.31550     19.81772         0.018960      0.032771      0.005587
      2.77791      1.14049     19.90334        -0.022333     -0.066034     -0.046911
      2.37317      5.02701     19.79539        -0.020344      0.015242      0.026002
      4.39386      7.66948     20.97038        -0.017629      0.029125      0.002128
      2.77638      8.47311     24.24858         0.007944      0.024960     -0.007108
      1.62847      2.93712     22.53806        -0.003380     -0.031908      0.070333
      4.81851      1.32126     23.00097         0.017980     -0.059455      0.062178
      5.68273      5.15379     23.03096        -0.000204     -0.009615     -0.060334
      0.66051      9.27115      9.98821        -0.017202      0.026324     -0.018821
      3.98974      9.06920     10.08796         0.019149      0.009162     -0.005662
      2.44540      7.19935     15.62343         0.000518     -0.011818     -0.016881
      5.77012      6.97718     15.76645        -0.003969      0.001855     -0.009847
      4.11086      5.18300     21.30369         0.034908     -0.009378      0.019690
      0.81534      5.04400     21.50788         0.052166     -0.042548     -0.021380
      3.21528      1.50132      9.47998        -0.003038      0.017047     -0.114924
      0.60927      6.79552      9.60773         0.001992      0.021579     -0.072837
      5.06602      9.27042     15.07947        -0.012373      0.003590     -0.062738
      2.38458      4.70645     15.37758         0.003572      0.007778     -0.073209
      0.20006      7.36758     20.82058        -0.024973      0.055675     -0.032948
      3.98606      2.67677     21.23740        -0.002894      0.039292     -0.078901
 -----------------------------------------------------------------------------------
    total drift:                                0.038426      0.025620     -0.038012
```

So E = −499.9413 − (−484.8456) − (−15.0644) = −0.031 eV, against PET-MAD's 0.005. The largest force on the molecule's atoms is 0.03 eV/Å.

## Result

| Molecule | PET-MAD (eV) | DFT at that geometry, where checked (eV) | Closest contacts (Å) |
| --- | --- | --- | --- |
| CO₂ | −0.34 | −0.17 | O–Cl 3.44, C–Cl 3.50 |
| NH₃ | −0.25 | −0.19 | H–Cl 2.89, N–Cl 3.62 |
| H₂O | −0.24 | −0.18 | H–Cl 2.82, O–Cl 3.55 |
| CO | −0.16 |  | C–Cl 3.44, O–Cl 3.50 |
| H₂O, split | 0.00 | −0.03 | H–Cl 1.30, O–Li 1.93 |

DFT differs from PET-MAD by +0.17, +0.06, +0.05 and −0.04 eV. The largest in size, 0.17 eV, is taken as PET-MAD's error bar for the molecules that were checked.

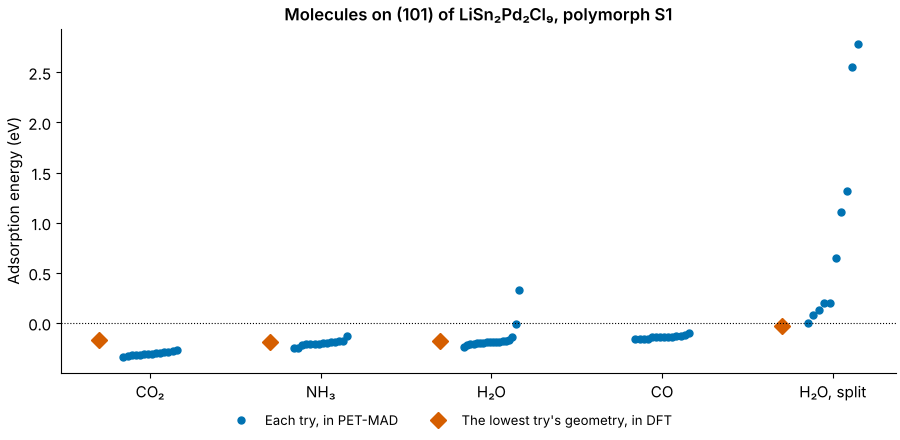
The adsorption energy at the end of each try that counts. Below zero the molecule is bound.

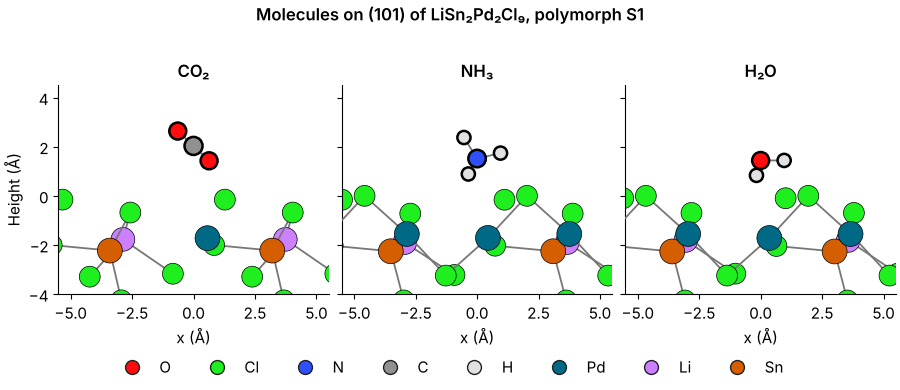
The geometries of the most strongly bound molecules in PET-MAD, seen along y, with a slice of the slab 7.2 Å deep. The molecule's atoms have heavy outlines and are drawn in front, and heights are from the face's outermost atom, which can lie outside the slice.

## Limits

These are static energies at 0 K for one molecule in each cell, with no zero-point energy or entropy. No barrier to splitting was calculated, and a search from random starts can miss the lowest site. Molecules with a spin, such as O₂, were left out, as PET-MAD has none. CO₂ was only started straight, and its lowest try stayed nearly so. Bent and bonded to the face, it might bind far more strongly. Under H₂O, split, an atom of the face moves 2.6 Å.
